# Polymorphs under pressure: K4TlSb6AuO18, polymorph F1

DFT here is VASP in r²SCAN+rVV10.

The nominal charges in K4TlSb6AuO18 are K +1, Tl +1, Sb +5, Au +1 and O -2.

## The polymorphs of K4TlSb6AuO18 under pressure

Pressure favours the denser polymorph, since its free energy rises at a rate equal to its volume. All are counted from F1, which has the lowest free energy at 300 K among those calculated in DFT, though it need not have the lowest static energy. To first order, one that lies ΔF above it and differs in volume by ΔV overtakes it at P = −ΔF/ΔV, where one GPa times one Å³ is 6.2415 meV. The static energy ΔE gives a second estimate, without vibrations or the orderings' entropy.

No new runs are needed for this. A static energy is that of the polymorph's lowest state, as it was relaxed for the ranking in r²SCAN+rVV10, with no spin–orbit coupling, and a volume is the mean over its states by their shares at 300 K. The free energies are those of the polymorphs' ranking, which adds the learned potential's harmonic vibrations and the orderings' entropy to DFT's energies. A relaxation settles a volume only roughly, so a ΔV within a chosen 0.5%, here 0.077 Å³/atom, is taken to leave the crossing unresolved.

| polymorph | volume (Å³/atom) | ΔV (Å³/atom) | ΔF at 300 K (meV/atom) | static ΔE (meV/atom) | crossing at 300 K (GPa) | static crossing (GPa) |
| --- | --- | --- | --- | --- | --- | --- |
| F1 | 15.509 | 0.000 | 0.00 | 0.00 | — | — |
| F1-1 | 15.496 | -0.013 | +0.69 | -0.14 | unresolved | unresolved |
| F1-2 | 15.494 | -0.015 | +0.78 | -0.04 | unresolved | unresolved |
| S28 | 15.476 | -0.033 | +1.65 | +0.95 | unresolved | unresolved |
| S15 | 15.493 | -0.016 | +1.90 | +0.74 | unresolved | unresolved |
| S23 | 15.639 | +0.130 | +3.13 | +2.21 | none | none |
| S33 | 15.652 | +0.143 | +3.28 | +2.39 | none | none |
| S68 | 15.665 | +0.156 | +4.10 | +3.21 | none | none |
| S1542 | 14.227 | -1.282 | +11.05 | +11.29 | 1.38 | 1.41 |

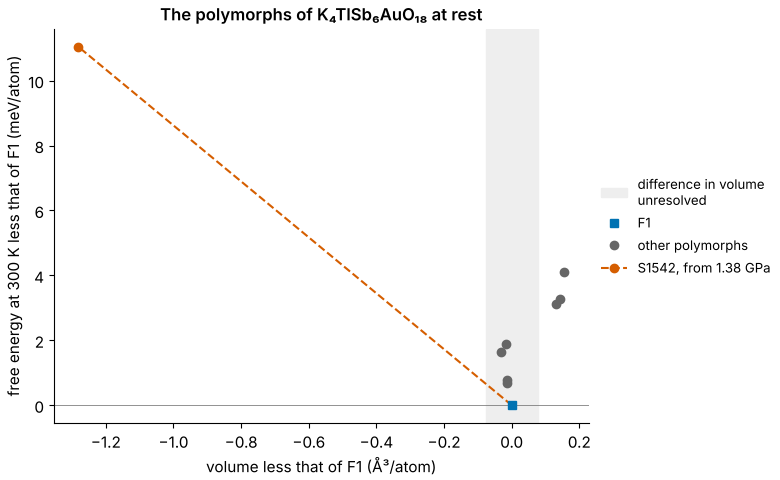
Each polymorph's free energy at 300 K against its static volume, both counted from those of F1. Pressure favours the points to the left. A dashed line leads to each polymorph that takes over, and its steepness is proportional to the pressure at which it does.

First order neglects that two polymorphs may compress differently, so it holds only at a pressure that is small beside the bulk modulus. That of F1's main ordering is 76.7 GPa, and the order is followed to a fifth of it, 15.3 GPa. At 300 K, S1542 takes over from F1 at 11.05/(1.282 × 6.2415) = 1.38 GPa. Moving their difference in volume by 0.077 either way makes that 1.30 to 1.47 GPa, and each meV per atom of error in their free energies moves it by 0.12 GPa. Allowing for a volume that is up to 0.077 Å³/atom smaller than calculated, F1-1 and F1-2 might overtake F1 below 1.38 GPa.

### How far to trust it

The thermal terms are the learned potential's and harmonic, which is poor for a polymorph with soft modes, and nothing here measures their error. The volumes are static ones at rest, so thermal expansion is left out. Only polymorphs that were calculated in DFT are compared, so a denser one that is high at rest would be missed, and so would decomposition into other compounds.
